# Raman spectrum: BeXe5Cl12, polymorph S42

The nominal charges in BeXe5Cl12 are Be +2, Xe +2 and Cl -1.

## The Raman tensors

A vibration scatters light if it changes the polarisability. The modes are from r²SCAN+rVV10. Third-order perturbation theory in r²SCAN, in our DFT code, gives how a shift of each atom changes the cell's polarisability. It also gives an estimate of its own error.

It returned these slopes of the polarisability in Å², for a shift of each atom along each axis, and 0.241 Å² as its estimate of any one's error. They were then made to sum to zero over the atoms, and averaged over the symmetry.

| Atom | Shift | xx | yy | zz | yz | xz | xy |
| --- | --- | --- | --- | --- | --- | --- | --- |
| Be1 | x | -0.0959 | -1.3896 | 0.5423 | 0.0189 | -0.0467 | -0.6487 |
| Be1 | y | -0.4571 | -0.9145 | 0.0109 | 0.0515 | -0.2729 | -0.5044 |
| Be1 | z | -0.7669 | -1.1202 | -0.0617 | 0.9660 | 0.4159 | -0.0634 |
| Be2 | x | -0.3040 | 0.6710 | -0.8250 | 0.3117 | -0.0759 | 0.4101 |
| Be2 | y | -0.1483 | -0.0320 | 0.0323 | -0.1079 | -0.2905 | 0.5965 |
| Be2 | z | -1.0401 | -0.7915 | -0.2283 | 1.0900 | -0.6907 | 0.6006 |
| Cl1 | x | -0.1220 | -0.1693 | 0.0571 | 0.0005 | -0.0451 | -1.2125 |
| Cl1 | y | -1.5375 | -3.5094 | -1.7054 | -0.3551 | -0.1340 | -0.3083 |
| Cl1 | z | -0.0378 | -0.0447 | -0.7937 | -1.9642 | -0.0944 | -0.4593 |
| Cl2 | x | 1.0565 | 0.3857 | 0.6407 | -0.8852 | 1.9346 | -0.4821 |
| Cl2 | y | -0.5464 | -0.8125 | -0.5084 | 1.7845 | -0.5446 | 0.3547 |
| Cl2 | z | 2.9983 | 2.2124 | 4.2670 | -1.4191 | 0.5247 | -1.1337 |
| Cl3 | x | -0.0175 | -0.0295 | 0.0641 | -0.0016 | -1.3261 | 0.2076 |
| Cl3 | y | 0.1620 | 0.7100 | 0.0750 | -1.3942 | -0.0715 | -0.2903 |
| Cl3 | z | -1.3204 | -1.0247 | -3.7612 | -0.8915 | 0.3699 | -0.3402 |
| Cl4 | x | 0.4281 | 2.3657 | 0.1592 | -0.9658 | 0.0029 | 2.0887 |
| Cl4 | y | 2.4605 | 6.4249 | 1.4206 | -0.2346 | -0.3812 | 1.0127 |
| Cl4 | z | 0.5083 | 0.3956 | 0.7974 | 1.1069 | 0.0335 | -0.4229 |
| Cl5 | x | 14.5639 | 14.3319 | 6.4631 | 8.3463 | -8.0637 | -14.5996 |
| Cl5 | y | -6.7454 | -13.5241 | -1.0609 | -8.6016 | 2.7760 | 12.3994 |
| Cl5 | z | -8.9851 | -9.7035 | -6.0880 | -6.1151 | 7.3804 | 7.9623 |
| Cl6 | x | -15.1478 | -14.6960 | -5.1645 | -8.4115 | 7.9952 | 14.9603 |
| Cl6 | y | 10.7866 | 14.3285 | 3.7769 | 8.6358 | -5.5080 | -13.6389 |
| Cl6 | z | 7.0799 | 8.3678 | 5.0579 | 5.4756 | -5.6813 | -7.5067 |
| Cl7 | x | -0.1442 | -1.8698 | 2.1504 | 2.4002 | 6.6174 | -8.0700 |
| Cl7 | y | -5.9957 | -6.0469 | -4.2305 | 4.1479 | -0.8410 | 2.8982 |
| Cl7 | z | 4.4864 | 4.0385 | 10.1743 | -2.4047 | 3.9587 | -1.7620 |
| Cl8 | x | -1.0595 | 0.6657 | -1.1811 | -2.0507 | -7.7678 | 7.3781 |
| Cl8 | y | 4.1598 | 5.1087 | 4.7185 | -3.4770 | 1.2246 | -3.0042 |
| Cl8 | z | -4.8388 | -3.7737 | -9.9328 | 3.8298 | -2.8495 | 2.0975 |
| Cl9 | x | -14.2836 | -9.0527 | -7.1788 | -5.2329 | 8.0160 | 9.8607 |
| Cl9 | y | 7.7708 | 8.8281 | 4.7265 | 4.0531 | -4.4697 | -8.0774 |
| Cl9 | z | 7.7516 | 5.3679 | 6.7455 | 5.8029 | -7.8244 | -5.7801 |
| Cl10 | x | 25.2744 | 15.3745 | 8.4037 | -9.7104 | -11.0138 | 15.6758 |
| Cl10 | y | 14.0261 | 10.2239 | 5.3477 | -6.0923 | -7.0033 | 11.7162 |
| Cl10 | z | -7.6937 | -4.9256 | -2.9654 | 3.5646 | 4.9415 | -5.6010 |
| Cl11 | x | -19.3997 | -11.7883 | -12.0976 | 10.5947 | 12.6474 | -12.9081 |
| Cl11 | y | -9.9045 | -8.6331 | -7.1193 | 6.5487 | 6.6354 | -8.3249 |
| Cl11 | z | 10.2847 | 7.2182 | 8.4239 | -7.5415 | -8.3881 | 7.1948 |
| Cl12 | x | 6.1560 | 4.2468 | 5.3940 | -7.4823 | -4.7596 | 9.5791 |
| Cl12 | y | 9.7771 | 15.5337 | 9.1891 | -7.6375 | -7.9506 | 7.8705 |
| Cl12 | z | -4.3612 | -3.9854 | -7.1307 | 7.9344 | 5.1009 | -8.0329 |
| Cl13 | x | -7.1092 | -7.8812 | -4.5936 | 4.8449 | 5.3416 | -8.2652 |
| Cl13 | y | -7.7012 | -17.3158 | -6.4599 | 7.0252 | 5.4378 | -8.0866 |
| Cl13 | z | 4.7032 | 5.2165 | 6.6140 | -5.9631 | -4.2249 | 4.6385 |
| Cl14 | x | 18.7945 | 12.1446 | 10.9844 | -10.3504 | -11.5384 | 12.9143 |
| Cl14 | y | 9.8047 | 9.2779 | 6.3373 | -7.0216 | -6.7126 | 9.3602 |
| Cl14 | z | -9.2739 | -7.0663 | -7.9150 | 6.8976 | 8.2218 | -7.3181 |
| Cl15 | x | -24.6598 | -13.6320 | -8.2702 | 9.1715 | 10.7872 | -14.7790 |
| Cl15 | y | -12.2553 | -10.3169 | -5.5252 | 5.6253 | 7.7978 | -11.9996 |
| Cl15 | z | 7.3852 | 4.0246 | 4.1858 | -4.6950 | -6.8139 | 6.1171 |
| Cl16 | x | 13.5520 | 10.0772 | 5.7734 | 5.5323 | -7.5878 | -10.1565 |
| Cl16 | y | -7.8633 | -9.7209 | -3.7115 | -5.4491 | 4.5031 | 9.0036 |
| Cl16 | z | -7.1510 | -6.5459 | -5.8237 | -4.5383 | 6.3834 | 5.6962 |
| Cl17 | x | 24.9282 | 17.0526 | 7.8649 | -10.6531 | 8.9282 | -13.8222 |
| Cl17 | y | -11.5033 | -9.8746 | -4.8854 | 5.7907 | -5.4462 | 10.1500 |
| Cl17 | z | 6.3364 | 5.0700 | 0.3055 | -3.5654 | 4.4997 | -5.0836 |
| Cl18 | x | -23.5891 | -14.7730 | -7.5859 | 9.6622 | -8.9588 | 13.2297 |
| Cl18 | y | 7.9628 | 9.9672 | 4.4195 | -4.7433 | 6.8062 | -11.7071 |
| Cl18 | z | -4.7721 | -3.3076 | -3.6147 | 4.5563 | -6.1554 | 6.2684 |
| Cl19 | x | -14.1666 | -12.5742 | -7.5260 | 8.6552 | 9.4740 | -11.6525 |
| Cl19 | y | -8.7578 | -10.1681 | -5.1011 | 7.0093 | 6.1382 | -9.1176 |
| Cl19 | z | 8.4204 | 8.5196 | 5.9865 | -6.4701 | -6.7442 | 7.3001 |
| Cl20 | x | 13.7035 | 12.8297 | 7.0826 | -7.8578 | -8.8160 | 10.2600 |
| Cl20 | y | 6.5979 | 12.2899 | 4.6707 | -7.0857 | -5.0710 | 8.7812 |
| Cl20 | z | -7.1726 | -9.2983 | -7.0651 | 6.8720 | 7.0690 | -6.3706 |
| Cl21 | x | -7.8345 | -7.9878 | -7.8687 | 6.1107 | 7.8997 | -9.7111 |
| Cl21 | y | -12.1769 | -16.0847 | -12.3849 | 10.8384 | 11.4857 | -11.6506 |
| Cl21 | z | 7.0844 | 7.9929 | 9.5564 | -8.1459 | -7.3130 | 6.5189 |
| Cl22 | x | 6.2909 | 3.2056 | 4.5348 | -2.5157 | -8.3602 | 11.0738 |
| Cl22 | y | 14.1483 | 14.8971 | 9.9794 | -10.2345 | -8.1324 | 11.7511 |
| Cl22 | z | -8.4287 | -8.0145 | -7.5778 | 6.7866 | 6.9516 | -4.3340 |
| Cl23 | x | 17.0046 | 6.5679 | 7.8689 | 1.2787 | 8.6179 | 0.4898 |
| Cl23 | y | 0.0075 | -0.8982 | 0.0485 | 3.0693 | 1.2538 | 4.6889 |
| Cl23 | z | 8.0862 | 4.6466 | 9.1119 | 0.1550 | 7.6143 | 1.1692 |
| Cl24 | x | -16.8921 | -5.9402 | -7.7758 | -0.6183 | -8.7842 | -0.7787 |
| Cl24 | y | -0.2886 | -0.1353 | 0.6846 | -2.8855 | -0.2333 | -4.0653 |
| Cl24 | z | -8.0747 | -4.5450 | -9.0206 | 0.2455 | -7.3515 | -0.3899 |
| Xe1 | x | -0.1876 | -0.2148 | -0.3203 | -1.1606 | -1.5504 | -0.4685 |
| Xe1 | y | -0.6894 | 0.2300 | -0.1220 | -0.5321 | -1.6119 | -0.1378 |
| Xe1 | z | -1.7721 | -0.7700 | 0.3401 | 0.2731 | -0.2217 | -1.4404 |
| Xe2 | x | 0.0001 | -0.0362 | 0.1181 | -0.0886 | -0.1755 | 0.2008 |
| Xe2 | y | 0.3680 | -0.1475 | 0.4104 | 0.1572 | -0.3299 | 0.0764 |
| Xe2 | z | -0.1388 | 0.2430 | 0.0052 | 0.1574 | 0.0102 | -0.1552 |
| Xe3 | x | 1.0441 | -0.1157 | -0.6036 | 0.6169 | -0.2233 | 0.6730 |
| Xe3 | y | 0.7915 | -0.1075 | -0.4834 | -0.0985 | 0.1380 | -0.1442 |
| Xe3 | z | -0.0230 | 0.0797 | 0.6038 | -0.5398 | -0.3351 | 0.4260 |
| Xe4 | x | 1.0652 | 2.8798 | 0.7858 | 1.7292 | -0.3885 | -1.1852 |
| Xe4 | y | -2.1490 | 0.0328 | -1.2518 | -0.2020 | 2.4185 | 2.0022 |
| Xe4 | z | -0.2543 | -0.5790 | 0.6833 | 0.0866 | -0.6884 | 1.6705 |
| Xe5 | x | 0.6641 | 0.5815 | 1.6054 | 1.0691 | -1.2242 | -0.5789 |
| Xe5 | y | -0.7741 | 0.3672 | -0.6385 | 0.0813 | 1.0956 | -0.0535 |
| Xe5 | z | -1.6378 | -0.3706 | -0.3108 | -0.3307 | 1.2287 | 1.2773 |
| Xe6 | x | 0.0601 | -0.3706 | -0.0557 | -0.0531 | -0.1673 | 0.3526 |
| Xe6 | y | 0.3333 | -0.1125 | 0.0145 | 0.1296 | -0.1979 | -0.4636 |
| Xe6 | z | -0.1065 | 0.0070 | 0.3185 | 0.0279 | 0.0629 | -0.0910 |
| Xe7 | x | 0.7826 | 1.8023 | 1.1057 | -1.6354 | -1.1076 | 2.1169 |
| Xe7 | y | 2.5961 | -1.0765 | 1.2984 | -0.5411 | -1.4623 | 0.6276 |
| Xe7 | z | -1.5390 | -1.0976 | 0.9682 | 0.1574 | 0.2960 | -1.2947 |
| Xe8 | x | 0.3920 | 0.5835 | 0.6817 | -0.9051 | 1.1011 | -1.2197 |
| Xe8 | y | -1.5034 | 0.2129 | -1.0728 | 0.4179 | -0.9809 | 0.0186 |
| Xe8 | z | 1.4336 | 1.1932 | -0.1913 | -0.6640 | 0.8343 | -1.3438 |
| Xe9 | x | 0.1686 | 0.0179 | 0.2093 | -0.1656 | 0.6848 | -0.3267 |
| Xe9 | y | -0.3561 | 0.0462 | -0.3087 | -0.0105 | -0.2805 | 0.2906 |
| Xe9 | z | 0.5383 | 0.1981 | -0.3788 | -0.2548 | -0.1320 | -0.2634 |
| Xe10 | x | -0.9165 | -3.2631 | -1.4430 | 0.4013 | 1.9329 | -0.6062 |
| Xe10 | y | -0.3998 | 0.9519 | -0.5909 | 1.3386 | 0.2156 | -2.0247 |
| Xe10 | z | 2.2918 | 2.1729 | -1.2858 | -0.4822 | -0.3890 | 0.2497 |

Summing over the atoms with a mode's eigenvector, over the roots of the masses, gives its Raman tensor, in Å²/√amu. A degenerate mode has one for each partner.

| cm⁻¹ | Symmetry | xx | yy | zz | yz | xz | xy |
| --- | --- | --- | --- | --- | --- | --- | --- |
| 12.9 | A | -0.106 | -0.028 | -0.054 | 0.162 | 0.034 | 0.325 |
| 13.8 | A | 0.340 | 0.145 | 0.001 | -0.051 | 0.016 | 0.354 |
| 16.7 | A | 0.147 | 0.162 | -0.157 | 0.089 | 0.048 | -0.097 |
| 18.4 | A | -0.215 | -0.042 | 0.098 | -0.070 | 0.053 | 0.037 |
| 19.4 | A | -0.105 | 0.168 | 0.039 | -0.281 | -0.213 | -0.009 |
| 19.9 | A | -0.026 | 0.218 | 0.145 | -0.008 | -0.241 | 0.093 |
| 22.0 | A | 0.053 | 0.032 | 0.196 | -0.048 | -0.072 | 0.239 |
| 23.4 | A | -0.153 | -0.099 | 0.007 | 0.207 | -0.004 | -0.057 |
| 23.9 | A | -0.353 | -0.187 | -0.010 | 0.168 | 0.087 | 0.174 |
| 24.5 | A | 0.029 | 0.132 | 0.015 | 0.183 | 0.111 | -0.112 |
| 25.2 | A | -0.080 | 0.093 | -0.125 | 0.242 | 0.173 | -0.099 |
| 25.7 | A | 0.017 | -0.098 | 0.113 | 0.055 | -0.165 | 0.065 |
| 26.4 | A | -0.245 | 0.051 | -0.160 | 0.099 | 0.005 | 0.024 |
| 27.6 | A | -0.107 | 0.113 | 0.116 | 0.015 | 0.132 | -0.072 |
| 29.5 | A | -0.012 | -0.025 | -0.127 | 0.151 | 0.002 | 0.022 |
| 30.3 | A | -0.037 | 0.058 | -0.094 | 0.273 | -0.095 | 0.132 |
| 30.8 | A | -0.047 | -0.107 | 0.155 | 0.158 | -0.039 | 0.104 |
| 31.4 | A | -0.128 | -0.168 | 0.026 | 0.161 | -0.105 | 0.020 |
| 32.0 | A | 0.233 | -0.020 | -0.097 | -0.071 | 0.009 | 0.336 |
| 33.0 | A | 0.235 | 0.132 | -0.109 | 0.172 | -0.124 | -0.155 |
| 34.2 | A | -0.151 | 0.041 | 0.095 | -0.187 | 0.027 | -0.033 |
| 34.5 | A | -0.157 | -0.017 | 0.021 | -0.130 | 0.073 | 0.114 |
| 35.9 | A | -0.133 | 0.142 | 0.222 | 0.237 | 0.040 | 0.157 |
| 37.0 | A | 0.046 | -0.203 | -0.023 | -0.051 | 0.127 | -0.026 |
| 37.8 | A | 0.017 | -0.237 | -0.387 | 0.031 | 0.123 | 0.233 |
| 38.9 | A | 0.115 | 0.125 | 0.144 | -0.267 | -0.322 | 0.015 |
| 39.4 | A | -0.262 | -0.130 | 0.105 | -0.038 | 0.079 | 0.280 |
| 40.4 | A | -0.215 | -0.157 | 0.140 | -0.178 | 0.334 | -0.285 |
| 41.8 | A | -0.338 | 0.185 | 0.080 | -0.108 | -0.197 | 0.237 |
| 42.6 | A | -0.228 | 0.289 | -0.193 | 0.108 | 0.116 | -0.133 |
| 43.2 | A | 0.109 | 0.257 | 0.158 | -0.328 | -0.074 | -0.153 |
| 44.3 | A | 0.067 | -0.362 | 0.028 | 0.131 | -0.353 | 0.159 |
| 45.1 | A | -0.075 | 0.359 | -0.253 | 0.132 | 0.200 | -0.172 |
| 46.8 | A | 0.138 | 0.035 | 0.180 | -0.204 | -0.124 | 0.185 |
| 47.4 | A | 0.162 | 0.132 | -0.119 | 0.402 | 0.135 | 0.084 |
| 47.6 | A | 0.086 | 0.171 | -0.139 | -0.021 | 0.090 | -0.025 |
| 48.7 | A | -0.176 | -0.113 | -0.104 | 0.203 | -0.121 | 0.259 |
| 49.1 | A | 0.197 | 0.183 | 0.034 | 0.177 | 0.070 | 0.360 |
| 50.2 | A | -0.337 | -0.281 | -0.333 | 0.229 | 0.208 | 0.009 |
| 50.7 | A | 0.076 | -0.161 | 0.081 | 0.395 | -0.047 | -0.300 |
| 51.9 | A | 0.341 | 0.144 | 0.222 | -0.234 | -0.359 | -0.041 |
| 53.2 | A | 0.436 | 0.280 | 0.038 | -0.008 | -0.216 | -0.188 |
| 54.3 | A | -0.225 | 0.128 | 0.032 | -0.122 | -0.096 | 0.278 |
| 56.1 | A | 0.175 | -0.826 | 0.060 | -0.180 | -0.138 | 0.269 |
| 56.7 | A | 0.476 | 0.138 | 0.240 | 0.060 | -0.282 | 0.224 |
| 58.1 | A | -0.113 | 0.314 | -0.407 | 0.318 | -0.059 | -0.322 |
| 59.2 | A | 0.412 | 0.503 | -0.071 | 0.108 | -0.238 | 0.085 |
| 60.0 | A | 0.302 | 0.245 | 0.258 | -0.128 | -0.350 | 0.122 |
| 60.8 | A | 0.115 | -0.669 | 0.230 | -0.311 | -0.227 | 0.862 |
| 62.0 | A | -0.119 | -0.248 | -0.469 | 0.285 | 0.390 | -0.290 |
| 62.9 | A | 0.114 | -0.500 | -0.185 | -0.219 | 0.157 | 0.140 |
| 63.1 | A | -0.374 | 0.042 | 0.168 | -0.260 | -0.111 | -0.120 |
| 65.3 | A | -0.068 | -0.180 | -0.272 | 0.042 | 0.269 | 0.125 |
| 66.1 | A | -0.579 | -0.014 | -0.069 | 0.186 | 0.364 | 0.224 |
| 66.9 | A | 0.380 | -0.142 | -0.153 | -0.114 | 0.019 | 0.636 |
| 68.2 | A | 0.560 | 0.113 | -0.272 | 0.070 | 0.249 | 0.006 |
| 70.8 | A | -0.641 | -0.084 | 0.032 | 0.105 | 0.159 | -0.003 |
| 72.7 | A | -0.068 | 0.400 | -0.080 | 0.012 | 0.079 | -0.092 |
| 73.4 | A | 0.220 | 0.226 | -0.035 | -0.120 | 0.203 | -0.286 |
| 74.5 | A | 0.399 | 0.052 | 0.216 | -0.341 | -0.539 | 0.406 |
| 75.8 | A | 0.024 | 0.371 | 0.513 | -0.038 | -0.325 | 0.264 |
| 76.5 | A | -0.083 | -0.274 | 0.537 | -0.508 | -0.228 | 0.359 |
| 76.9 | A | 0.165 | 0.050 | -0.680 | 0.154 | 0.295 | 0.190 |
| 80.1 | A | 0.100 | 0.005 | -0.144 | 0.242 | 0.071 | 0.348 |
| 80.8 | A | 0.595 | -0.117 | -0.351 | -0.083 | -0.146 | -0.132 |
| 83.1 | A | 0.545 | 0.409 | -0.302 | -0.506 | -0.241 | -0.475 |
| 83.7 | A | -0.252 | 0.018 | 0.186 | -0.073 | 0.173 | -0.246 |
| 89.1 | A | 0.090 | -0.039 | 0.113 | -0.179 | 0.024 | -0.317 |
| 92.6 | A | 0.323 | -0.225 | 0.716 | -0.255 | -0.609 | -0.022 |
| 93.2 | A | -0.073 | -0.202 | 0.028 | -0.010 | -0.111 | -0.155 |
| 96.5 | A | -0.629 | 0.110 | -0.461 | 0.065 | 0.600 | -0.441 |
| 97.8 | A | -0.233 | 0.601 | 0.343 | -0.522 | -0.466 | 0.463 |
| 99.4 | A | -0.073 | 0.107 | -0.065 | 0.052 | 0.209 | -0.077 |
| 99.8 | A | -0.015 | -0.173 | -0.213 | -0.065 | 0.251 | -0.475 |
| 100.8 | A | -0.279 | -0.826 | 0.002 | 0.342 | 0.389 | -0.498 |
| 104.2 | A | -0.136 | 0.025 | 0.298 | -0.230 | -0.224 | -0.210 |
| 110.5 | A | 0.327 | -0.271 | 0.316 | -0.215 | -0.281 | 0.571 |
| 112.0 | A | -0.072 | -0.401 | -0.410 | 0.452 | -0.360 | 0.231 |
| 115.1 | A | -0.970 | -1.083 | -0.620 | 0.909 | -0.095 | -0.149 |
| 116.5 | A | 0.295 | -0.285 | 0.265 | 0.025 | -0.304 | 0.460 |
| 125.1 | A | 0.949 | 0.920 | 0.769 | -0.619 | -0.499 | 0.026 |
| 141.4 | A | 0.026 | -0.187 | 0.115 | 0.500 | -0.023 | 0.079 |
| 166.9 | A | 0.047 | 0.155 | 0.010 | -0.046 | -0.077 | 0.050 |
| 168.3 | A | 0.026 | 0.094 | 0.019 | -0.071 | -0.078 | 0.054 |
| 173.0 | A | -0.107 | -0.222 | -0.028 | 0.153 | -0.114 | -0.262 |
| 175.4 | A | -0.112 | -0.024 | -0.045 | 0.082 | -0.253 | 0.108 |
| 281.7 | A | -0.047 | 0.131 | 0.001 | -0.031 | -0.056 | 0.091 |
| 286.5 | A | 0.014 | 0.478 | -0.270 | 0.110 | -0.039 | 0.132 |
| 336.1 | A | 0.712 | 1.116 | 0.962 | -0.036 | -0.003 | 0.050 |
| 420.5 | A | -0.155 | -0.326 | -0.039 | 0.133 | -0.103 | -0.334 |
| 426.4 | A | -0.083 | 0.166 | -0.043 | 0.025 | -0.400 | 0.313 |
| 488.2 | A | 6.773 | 5.032 | 2.459 | -2.925 | 2.403 | -4.127 |
| 490.9 | A | 0.350 | 0.436 | 0.238 | -0.236 | -0.018 | 0.114 |
| 495.6 | A | 5.445 | 3.221 | 1.526 | -1.803 | -2.518 | 3.717 |
| 499.9 | A | 4.030 | 4.521 | 1.469 | 3.488 | -2.302 | -5.218 |
| 500.8 | A | -5.895 | -3.776 | -3.740 | 4.155 | 3.880 | -5.397 |
| 505.0 | A | 3.651 | 3.847 | 3.147 | -1.785 | -3.317 | 2.592 |
| 506.8 | A | 5.550 | 5.841 | 3.607 | -3.380 | -4.079 | 4.190 |
| 515.9 | A | -3.803 | -3.118 | -2.155 | -2.010 | 2.733 | 3.273 |
| 524.0 | A | -2.986 | -4.349 | -2.721 | 2.801 | 2.387 | -3.178 |
| 533.7 | A | -4.699 | -2.147 | -3.332 | -0.086 | -2.958 | 0.372 |
| 533.9 | A | 0.231 | 0.604 | 1.522 | -0.678 | 1.009 | -1.775 |
| 616.1 | A | -0.016 | 0.146 | -0.113 | 0.216 | 0.097 | 0.027 |
| 622.6 | A | -0.257 | -0.325 | 0.070 | 0.397 | -0.128 | 0.177 |
| 701.1 | A | 0.042 | -0.572 | 0.402 | -0.096 | 0.015 | -0.279 |

## The lines of a powder

A powder sees only a tensor's mean a and its anisotropy γ, summed in squares over any partners. The activity, here for each primitive cell, is 45a² + 7γ², and the depolarisation ratio is 3γ²/(45a² + 4γ²), which is 0.75 unless the mode keeps the whole symmetry. For the strongest line, at 14 cm⁻¹ (A), a² = 0.0262 and γ² = 0.4716 Å⁴/amu, so 45a² + 7γ² = 4.48. A line's area is the activity times (ν₀ − ν)⁴ (n + 1)/ν, where ν₀ is the laser's 18,797 cm⁻¹ and n is the mode's occupation, here 14.630 at 300 K. These modes include polar ones. Light that is sent straight back makes a wave along its own path, whose field mixes those modes and moves some of their scattering to other frequencies. So the waves were found for 300 directions, and each one's scattering was shared among the modes that it is made of, with a weight of 1/(1 + (Δ/15 cm⁻¹)⁴) for its distance Δ from each. That usually lowers a polar line's activity, and mixing can raise it. The depolarisation ratios are those of the plain tensors. For this line the activity that is seen becomes 4.46. As the share of the light that is sent straight back, this line's is 287 × 10⁻⁹ per cm and steradian.

| cm⁻¹ | Symmetry | a² | γ² | Activity (Å⁴/amu) | Activity seen | Depolarisation | Area (strongest = 100) | Kinetic energy and motion |
| --- | --- | --- | --- | --- | --- | --- | --- | --- |
| 12.9 | A | 0.0039 | 0.403 | 3.00 | 2.99 | 0.68 | 76.1 | Xe 65%, Cl 34% |
| 13.8 | A | 0.0262 | 0.472 | 4.48 | 4.46 | 0.46 | 100.0 | Xe 74%, Cl 26% |
| 16.7 | A | 0.0026 | 0.156 | 1.21 | 1.22 | 0.63 | 18.9 | Xe 77%, Cl 23% |
| 18.4 | A | 0.0028 | 0.101 | 0.835 | 0.800 | 0.57 | 10.2 | Xe 82%, Cl 17% |
| 19.4 | A | 0.0011 | 0.430 | 3.06 | 3.08 | 0.73 | 35.4 | Xe 66%, Cl 34% |
| 19.9 | A | 0.0126 | 0.248 | 2.30 | 2.30 | 0.48 | 24.9 | Xe 61%, Cl 38% |
| 22.0 | A | 0.0087 | 0.218 | 1.92 | 1.90 | 0.52 | 17.1 | Xe 62%, Cl 37% |
| 23.4 | A | 0.0067 | 0.158 | 1.41 | 1.41 | 0.51 | 11.2 | Xe 68%, Cl 31% |
| 23.9 | A | 0.0335 | 0.286 | 3.51 | 3.51 | 0.32 | 26.8 | Xe 74%, Cl 25% |
| 24.5 | A | 0.0035 | 0.188 | 1.47 | 1.49 | 0.62 | 10.8 | Xe 66%, Cl 34% |
| 25.2 | A | 0.0014 | 0.335 | 2.41 | 2.34 | 0.72 | 16.2 | Xe 67%, Cl 32% |
| 25.7 | A | 0.0001 | 0.136 | 0.961 | 1.03 | 0.74 | 6.8 | Xe 57%, Cl 42% |
| 26.4 | A | 0.0139 | 0.101 | 1.33 | 1.35 | 0.29 | 8.5 | Xe 65%, Cl 35% |
| 27.6 | A | 0.0016 | 0.118 | 0.899 | 0.875 | 0.65 | 5.0 | Xe 66%, Cl 34% |
| 29.5 | A | 0.0030 | 0.0816 | 0.705 | 0.703 | 0.53 | 3.6 | Xe 80%, Cl 20% |
| 30.3 | A | 0.0006 | 0.321 | 2.27 | 2.23 | 0.73 | 10.7 | Xe 64%, Cl 36% |
| 30.8 | A | 0 | 0.168 | 1.18 | 1.18 | 0.75 | 5.5 | Xe 64%, Cl 35% |
| 31.4 | A | 0.0081 | 0.143 | 1.37 | 1.35 | 0.46 | 6.0 | Cl 61%, Xe 35% |
| 32.0 | A | 0.0015 | 0.445 | 3.18 | 3.15 | 0.72 | 13.6 | Xe 60%, Cl 39% |
| 33.0 | A | 0.0074 | 0.301 | 2.44 | 2.39 | 0.59 | 9.7 | Xe 58%, Cl 41% |
| 34.2 | A | 0 | 0.160 | 1.12 | 1.08 | 0.75 | 4.1 | Xe 54%, Cl 45% |
| 34.5 | A | 0.0026 | 0.132 | 1.04 | 1.07 | 0.61 | 4.0 | Xe 51%, Cl 49% |
| 35.9 | A | 0.0060 | 0.352 | 2.73 | 2.73 | 0.63 | 9.4 | Cl 50%, Xe 50% |
| 37.0 | A | 0.0036 | 0.108 | 0.917 | 0.928 | 0.54 | 3.0 | Xe 54%, Cl 46% |
| 37.8 | A | 0.0408 | 0.336 | 4.19 | 4.20 | 0.32 | 13.2 | Xe 62%, Cl 38% |
| 38.9 | A | 0.0163 | 0.525 | 4.41 | 4.49 | 0.56 | 13.4 | Xe 69%, Cl 31% |
| 39.4 | A | 0.0092 | 0.362 | 2.95 | 2.75 | 0.58 | 8.0 | Cl 54%, Xe 45% |
| 40.4 | A | 0.0060 | 0.781 | 5.74 | 5.74 | 0.69 | 15.9 | Xe 60%, Cl 40% |
| 41.8 | A | 0.0006 | 0.550 | 3.88 | 3.87 | 0.74 | 10.0 | Cl 53%, Xe 45% |
| 42.6 | A | 0.0020 | 0.379 | 2.74 | 2.79 | 0.71 | 7.0 | Cl 52%, Xe 47% |
| 43.2 | A | 0.0305 | 0.427 | 4.36 | 4.28 | 0.42 | 10.4 | Xe 63%, Cl 36% |
| 44.3 | A | 0.0080 | 0.670 | 5.05 | 4.95 | 0.66 | 11.4 | Cl 54%, Xe 46% |
| 45.1 | A | 0.0001 | 0.559 | 3.92 | 4.05 | 0.75 | 9.1 | Xe 54%, Cl 46% |
| 46.8 | A | 0.0138 | 0.290 | 2.65 | 2.77 | 0.49 | 5.8 | Xe 54%, Cl 45% |
| 47.4 | A | 0.0034 | 0.631 | 4.57 | 4.51 | 0.71 | 9.2 | Xe 61%, Cl 39% |
| 47.6 | A | 0.0015 | 0.104 | 0.800 | 0.899 | 0.64 | 1.8 | Cl 59%, Xe 41% |
| 48.7 | A | 0.0172 | 0.373 | 3.38 | 3.27 | 0.49 | 6.3 | Xe 52%, Cl 47% |
| 49.1 | A | 0.0191 | 0.522 | 4.51 | 4.69 | 0.53 | 8.9 | Cl 55%, Xe 45% |
| 50.2 | A | 0.100 | 0.290 | 6.55 | 6.73 | 0.15 | 12.3 | Xe 52%, Cl 48% |
| 50.7 | A | 0 | 0.803 | 5.62 | 5.31 | 0.75 | 9.5 | Cl 65%, Xe 35% |
| 51.9 | A | 0.0555 | 0.586 | 6.60 | 6.43 | 0.36 | 11.0 | Cl 55%, Xe 44% |
| 53.2 | A | 0.0631 | 0.367 | 5.41 | 5.30 | 0.26 | 8.7 | Xe 61%, Cl 39% |
| 54.3 | A | 0.0005 | 0.403 | 2.84 | 2.81 | 0.74 | 4.4 | Cl 82%, Xe 18% |
| 56.1 | A | 0.0389 | 1.27 | 10.6 | 10.9 | 0.56 | 16.1 | Cl 80%, Xe 19% |
| 56.7 | A | 0.0811 | 0.491 | 7.09 | 6.88 | 0.26 | 10.0 | Cl 74%, Xe 26% |
| 58.1 | A | 0.0047 | 1.02 | 7.35 | 7.27 | 0.71 | 10.1 | Cl 78%, Xe 22% |
| 59.2 | A | 0.0793 | 0.512 | 7.15 | 7.20 | 0.27 | 9.6 | Cl 82%, Xe 17% |
| 60.0 | A | 0.0719 | 0.464 | 6.48 | 7.36 | 0.27 | 9.6 | Cl 80%, Xe 20% |
| 60.8 | A | 0.0117 | 3.39 | 24.3 | 23.8 | 0.72 | 30.3 | Cl 87% |
| 62.0 | A | 0.0777 | 1.05 | 10.8 | 10.1 | 0.41 | 12.5 | Cl 77%, Xe 23% |
| 62.9 | A | 0.0362 | 0.559 | 5.54 | 5.33 | 0.43 | 6.4 | Cl 84%, Xe 16% |
| 63.1 | A | 0.0030 | 0.524 | 3.80 | 3.86 | 0.70 | 4.6 | Cl 87% |
| 65.3 | A | 0.0301 | 0.300 | 3.46 | 3.63 | 0.35 | 4.1 | Cl 87% |
| 66.1 | A | 0.0487 | 0.942 | 8.79 | 8.78 | 0.47 | 9.6 | Cl 89% |
| 66.9 | A | 0.0008 | 1.53 | 10.8 | 10.8 | 0.75 | 11.5 | Cl 89% |
| 68.2 | A | 0.0179 | 0.723 | 5.86 | 5.68 | 0.59 | 5.8 | Cl 88% |
| 70.8 | A | 0.0533 | 0.497 | 5.88 | 6.08 | 0.34 | 5.8 | Cl 90% |
| 72.7 | A | 0.0070 | 0.270 | 2.20 | 2.20 | 0.58 | 2.0 | Cl 89% |
| 73.4 | A | 0.0188 | 0.478 | 4.19 | 4.31 | 0.52 | 3.9 | Cl 91% |
| 74.5 | A | 0.0494 | 1.81 | 14.9 | 15.0 | 0.57 | 13.0 | Cl 94% |
| 75.8 | A | 0.0914 | 0.720 | 9.15 | 7.68 | 0.31 | 6.5 | Cl 92% |
| 76.5 | A | 0.0036 | 1.86 | 13.2 | 13.0 | 0.73 | 10.8 | Cl 93% |
| 76.9 | A | 0.0241 | 1.07 | 8.58 | 10.6 | 0.60 | 8.7 | Cl 89% |
| 80.1 | A | 0.0002 | 0.601 | 4.21 | 4.57 | 0.75 | 3.5 | Cl 89% |
| 80.8 | A | 0.0018 | 0.865 | 6.14 | 5.66 | 0.73 | 4.3 | Cl 91% |
| 83.1 | A | 0.0472 | 2.24 | 17.8 | 17.8 | 0.61 | 12.7 | Cl 90% |
| 83.7 | A | 0.0003 | 0.434 | 3.05 | 2.99 | 0.74 | 2.1 | Cl 90% |
| 89.1 | A | 0.0030 | 0.419 | 3.07 | 3.01 | 0.69 | 1.9 | Cl 98% |
| 92.6 | A | 0.0736 | 1.98 | 17.2 | 17.7 | 0.53 | 10.4 | Cl 96% |
| 93.2 | A | 0.0068 | 0.149 | 1.34 | 1.50 | 0.50 | 0.9 | Cl 96% |
| 96.5 | A | 0.107 | 2.12 | 19.7 | 19.0 | 0.48 | 10.3 | Cl 98% |
| 97.8 | A | 0.0561 | 2.66 | 21.2 | 21.2 | 0.61 | 11.2 | Cl 98% |
| 99.4 | A | 0.0001 | 0.188 | 1.32 | 1.71 | 0.75 | 0.9 | Cl 95% |
| 99.8 | A | 0.0179 | 0.912 | 7.19 | 6.41 | 0.61 | 3.3 | Cl 98% |
| 100.8 | A | 0.135 | 2.08 | 20.7 | 20.9 | 0.43 | 10.5 | Cl 98% |
| 104.2 | A | 0.0039 | 0.587 | 4.28 | 4.30 | 0.70 | 2.0 | Cl 97% |
| 110.5 | A | 0.0153 | 1.70 | 12.6 | 12.7 | 0.68 | 5.4 | Cl 100% |
| 112.0 | A | 0.0866 | 1.27 | 12.8 | 12.1 | 0.42 | 5.0 | Cl 99% |
| 115.1 | A | 0.794 | 2.75 | 55.0 | 55.5 | 0.18 | 22.0 | Cl 99% |
| 116.5 | A | 0.0084 | 1.23 | 9.00 | 9.76 | 0.70 | 3.8 | Cl 99% |
| 125.1 | A | 0.774 | 1.92 | 48.3 | 48.0 | 0.14 | 16.4 | Cl 100% |
| 141.4 | A | 0.0002 | 0.843 | 5.91 | 5.92 | 0.75 | 1.6 | Cl 100% |
| 166.9 | A | 0.0050 | 0.0488 | 0.567 | 0.566 | 0.35 | 0.1 | Cl 96% |
| 168.3 | A | 0.0022 | 0.0472 | 0.428 | 0.420 | 0.49 | 0.1 | Cl 96% |
| 173.0 | A | 0.0141 | 0.344 | 3.04 | 3.04 | 0.51 | 0.6 | Cl 88% |
| 175.4 | A | 0.0036 | 0.252 | 1.93 | 1.93 | 0.65 | 0.4 | Cl 87% |
| 281.7 | A | 0.0008 | 0.0625 | 0.474 | 0.474 | 0.65 | 0.0 | Cl 100% |
| 286.5 | A | 0.0055 | 0.521 | 3.89 | 3.90 | 0.67 | 0.3 | Cl 95% |
| 336.1 | A | 0.865 | 0.136 | 39.9 | 39.9 | 0.01 | 2.7 | Cl 100% |
| 420.5 | A | 0.0301 | 0.481 | 4.72 | 4.72 | 0.44 | 0.2 | Be 87%; stretches Be–Cl |
| 426.4 | A | 0.0002 | 0.829 | 5.81 | 5.81 | 0.75 | 0.3 | Be 86%; stretches Be–Cl |
| 488.2 | A | 22.6 | 108 | 1775 | 1769 | 0.22 | 71.6 | Cl 100%; stretches Cl–Cl |
| 490.9 | A | 0.117 | 0.236 | 6.90 | 197 | 0.11 | 7.9 | Be 89%; stretches Be–Cl |
| 495.6 | A | 11.5 | 81.8 | 1092 | 1038 | 0.29 | 41.2 | Cl 100%; stretches Cl–Cl |
| 499.9 | A | 11.2 | 142 | 1497 | 1467 | 0.40 | 57.5 | Cl 100%; stretches Cl–Cl |
| 500.8 | A | 20.0 | 189 | 2222 | 2190 | 0.34 | 85.6 | Cl 100%; stretches Cl–Cl |
| 505.0 | A | 12.6 | 63.1 | 1008 | 977 | 0.23 | 37.8 | Cl 100%; stretches Cl–Cl |
| 506.8 | A | 25.0 | 141 | 2114 | 1996 | 0.25 | 76.8 | Cl 100%; stretches Cl–Cl |
| 515.9 | A | 9.15 | 68.7 | 893 | 893 | 0.30 | 33.6 | Cl 100%; stretches Cl–Cl |
| 524.0 | A | 11.2 | 73.2 | 1018 | 1009 | 0.28 | 37.1 | Cl 100%; stretches Cl–Cl |
| 533.7 | A | 11.5 | 31.6 | 739 | 742 | 0.15 | 26.6 | Cl 100%; stretches Cl–Cl |
| 533.9 | A | 0.618 | 15.2 | 134 | 131 | 0.51 | 4.7 | Cl 100%; stretches Cl–Cl |
| 616.1 | A | 0 | 0.222 | 1.55 | 1.87 | 0.75 | 0.1 | Be 85%, Cl 15%; stretches Be–Cl |
| 622.6 | A | 0.0291 | 0.751 | 6.56 | 6.17 | 0.52 | 0.2 | Be 85%, Cl 15%; stretches Be–Cl |
| 701.1 | A | 0.0018 | 0.991 | 7.02 | 7.03 | 0.73 | 0.2 | Be 95%; stretches Be–Cl |

The Raman tensors are static ones, which hold for a laser well below the crystal's electronic transitions. On its k-mesh, r²SCAN+rVV10 gives a gap of 2.74 eV and a smallest direct gap of 2.80 eV. The r²SCAN run for the field gives a gap of 2.72 eV on its own mesh. HSE06 gives 4.13 eV, on the mesh of its run in a field. The laser's 2.33 eV is 0.39 eV below the smallest calculated gap, where the approach to resonance can already strengthen some lines more than others.

These gaps are only a guide to where absorption starts, since semilocal functionals tend to make gaps too small, a k-mesh can miss the band edges, and excitons are left out. The modes' frequencies and symmetries don't depend on the laser, but the strengths are those of scattering far from resonance, and a spectrum measured with this laser may have different ones.

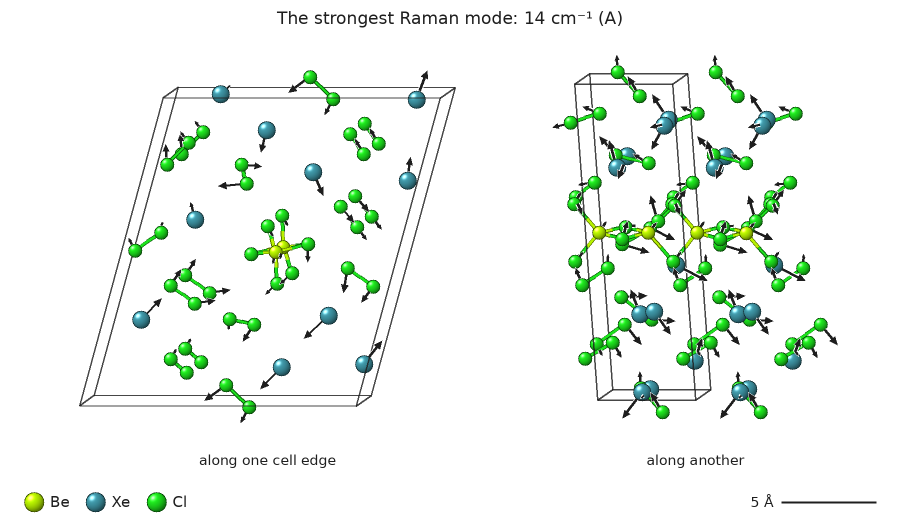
The strongest Raman mode of polymorph S42 of BeXe5Cl12, at 14 cm⁻¹ (A). Its kinetic energy and motion: Xe 74%, Cl 26%. The arrows give the atoms' displacements, much enlarged and seen along two edges of the cell. Those under 15% of the largest are left out.

With each line a Lorentzian of 6 cm⁻¹, an assumed width, the spectrum's peaks are as follows, in % of the tallest.

| cm⁻¹ | Height |
| --- | --- |
| 14 | 100.0 |
| 19 | 73.9 |
| 31 | 44.1 |
| 40 | 46.2 |
| 50 | 42.6 |
| 60 | 48.2 |
| 76 | 27.0 |
| 98 | 17.7 |
| 115 | 16.2 |
| 125 | 10.1 |
| 141 | 1.8 |
| 173 | 0.8 |
| 286 | 0.3 |
| 336 | 1.4 |
| 422 | 0.5 |
| 426 | 0.6 |
| 488 | 45.3 |
| 500 | 88.1 |
| 506 | 71.1 |
| 516 | 27.0 |
| 524 | 24.2 |
| 534 | 18.5 |
| 616 | 0.2 |
| 622 | 0.3 |
| 701 | 0.1 |

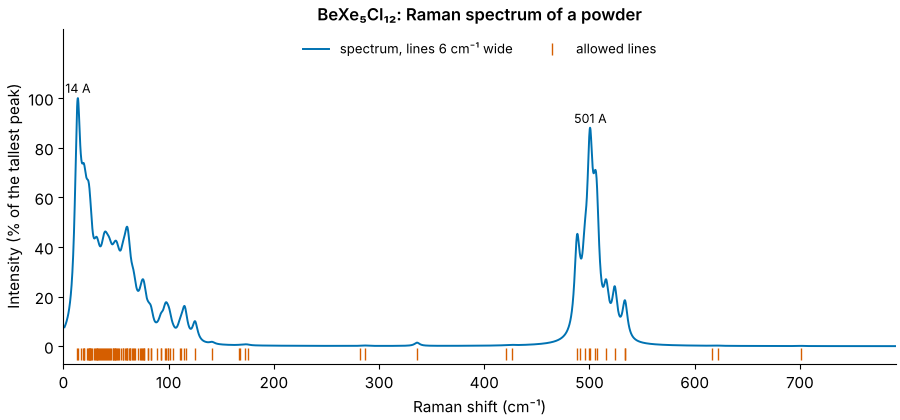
The Stokes Raman spectrum of a powder of polymorph S42 of BeXe5Cl12, for a laser at 532 nm and 300 K, with resonance left out, with an assumed width of 6 cm⁻¹. The ticks mark every real line that symmetry allows.

## Error bars

The program's estimate of 0.241 Å² is 1% of the largest slope, 25.3 Å². An area goes as a slope's square, so the strongest lines' areas are within about 2%, and weak lines' less well.

The error bars are numerical, and rounded up. They leave out the functional's own error, which is usually the larger, and all effects of temperature.

```
Our DFT code, r²SCAN, the Raman tensors by third-order perturbation theory: 36 atoms (P1 at rest), 5×2×2 k-points, 500 eV, 16 s on one NVIDIA H100 GPU
```

## Limits

The polarisability is the static one. Widths are assumed, and overtones and longitudinal lines are left out.
